# The electronic properties of each polymorph of Hf8GaMo4

Hf8GaMo4 is treated as an alloy, with no charges. A search with a learned interatomic potential found its low states, of which a few were chosen to stand for the rest. The states were relaxed in DFT (VASP 6.6.1, r²SCAN+rVV10, PAW, a cutoff of 600 eV, no spin-orbit coupling and no U), keeping their symmetry. They were picked by the potential's energies, as the lowest states of the close polymorphs and of some unlike ones, with samples of the orderings, so some low states are left out. The relaxations used a coarser k-mesh than the final energies and bands. A structure is given by its space group, its conventional cell in Å and degrees, and one atom of each site, with its Wyckoff position and fractional coordinates. Wave vectors and meshes refer to the primitive cell that was calculated, which isn't always the one printed. An atom's neighbours are those within 1.2 times the distance of its nearest, with each distance scaled by the two atoms' covalent radii, and any within the sum of those radii.

The states, with their space group (at a looser tolerance than in the listed structures), their energy in meV per atom above the lowest in DFT and in the learned potential, their volume in Å³/atom, and their r²SCAN+rVV10 gap in eV:
F3-1 (one ordering of polymorph F3), P1: 0.0, +2.0, 19.24, metal, not fully relaxed
S5 (an ordered state), P1: +1.4, +4.2, 19.14, metal, not fully relaxed
F1-1 (one ordering of polymorph F1), Cmcm: +2.4, 0.0, 19.59, metal
F1-12 (an ordering of polymorph F1), C2: +6.8, +4.6, 19.56, metal
F2-1 (one ordering of polymorph F2), C2/m: +7.5, +13.0, 19.03, metal, not fully relaxed
F1-5 (an ordering of polymorph F1), C2: +7.9, +3.3, 19.59, metal
F1-27 (an ordering of polymorph F1), P1: +11.6, +7.2, 19.59, metal
F2-41 (an ordering of polymorph F2), P1: +19.0, +21.7, 19.03, metal, not fully relaxed
F2-183 (an ordering of polymorph F2), P1: +24.9, +27.2, 19.02, metal, not fully relaxed
F2-354 (an ordering of polymorph F2), P1: +27.5, +33.8, 19.00, metal, not fully relaxed
F2-492 (an ordering of polymorph F2), P1: +39.4, +40.1, 19.00, metal
F1-SQS (a special quasirandom structure of polymorph F1), P1: +55.9, +44.4, 19.71, metal

The polymorphs in DFT, with the static energy of the lowest state calculated for each, in meV per atom above the lowest of all and then against the competing mixture:
F3: 0.0, +52.8
S5: +1.4, +54.2
F1: +2.4, +55.2
F2: +7.5, +60.4
Of the potential's leading polymorphs, S22 and S141 have no DFT result.
In static DFT Hf8GaMo4 lies 52.8 meV/atom above HfMo2, Hf2Ga and Hf, which are DFT's lowest mixture of the solids that the potential put in a mixture at any temperature. With the potential's free energies shifted by DFT, the lowest polymorph with DFT and its free energy above the products in meV per atom are F3 at +49.8 at 100 K, F3 at +45.3 at 300 K, F3 at +41.7 at 450 K, F3 at +38.1 at 600 K and F2 at +29.8 at 900 K. On that basis, at 100, 300, 450, 600 and 900 K Hf8GaMo4 is unstable, and would split into Hf, Hf2Ga and HfMo2.

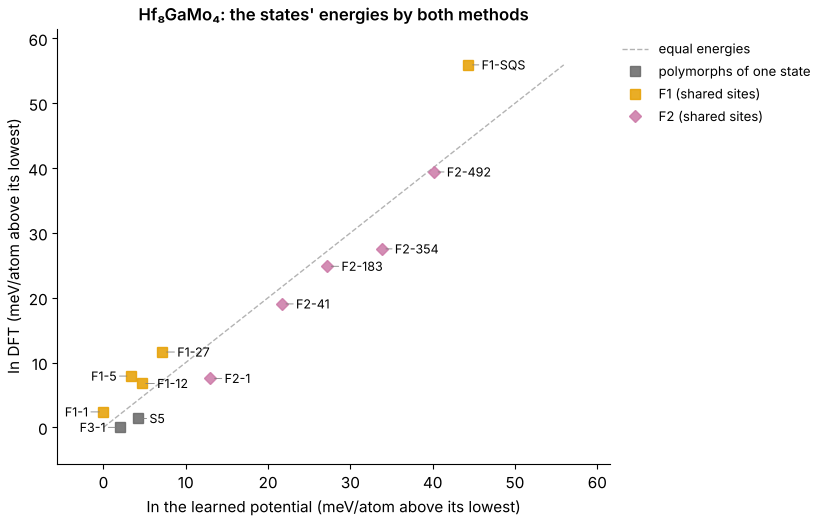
The static energies of the 12 states calculated in r²SCAN+rVV10 against the learned potential's, by polymorph. DFT puts F3-1 lowest, and the potential's lowest of these, F1-1, 2.4 meV/atom above it. After a common shift the two differ by 4.8 meV/atom, as a root mean square.

## Each polymorph's properties

Each polymorph has its own properties, averaged over its own orderings and no others. An ordering's share is the potential's, for all the orderings that it stands for, times the Boltzmann factor of what DFT changes in the energy of its cell. Where one ordering's DFT energy is rough, its polymorph keeps the potential's shares, and DFT moves no weight. An error of 1 meV per atom in a large cell is several kT, so DFT's shares can fall on one ordering by chance, and the average under the potential's own shares follows in brackets. The spread is that over the orderings. The polymorphs' properties are for static structures, with no thermal expansion and no shift of the gap by vibrations.

Polymorph F3, from its one ordering with a weight in DFT, F3-1:
volume: 19.24 Å³/atom
share that is metallic: 1.00
r²SCAN+rVV10 gap: 0.000 eV
density of states at the Fermi level: 0.859 per eV and atom

Polymorph S5, which is taken as one ordered structure:
volume: 19.14 Å³/atom
share that is metallic: 1.00
r²SCAN+rVV10 gap: 0.000 eV
density of states at the Fermi level: 0.916 per eV and atom

Polymorph F1 at 100 K: F1-1 100%. That is 1.0 effective orderings, and the weights are the potential's.
volume: 19.59 Å³/atom
share that is metallic: 1.00
r²SCAN+rVV10 gap: 0.000 eV
density of states at the Fermi level: 0.719 per eV and atom

Polymorph F1 at 200 K: F1-1 100%. That is 1.0 effective orderings, and DFT moved 0.1% of the weight.
volume: 19.59 Å³/atom, spread 0.00 (19.59)
share that is metallic: 1.00
r²SCAN+rVV10 gap: 0.000 eV
density of states at the Fermi level: 0.719 per eV and atom

Polymorph F1 at 300 K: F1-1 100%. That is 1.0 effective orderings, and DFT moved 1.9% of the weight.
volume: 19.59 Å³/atom, spread 0.00 (19.59)
share that is metallic: 1.00
r²SCAN+rVV10 gap: 0.000 eV
density of states at the Fermi level: 0.719 per eV and atom, spread 0.001 (0.720)

Polymorph F1 at 450 K: F1-1 92%, F1-12 7.3%. That is 1.2 effective orderings, and DFT moved 14% of the weight.
volume: 19.59 Å³/atom, spread 0.01 (19.59)
share that is metallic: 1.00
r²SCAN+rVV10 gap: 0.000 eV
density of states at the Fermi level: 0.719 per eV and atom, spread 0.003 (0.724)

Polymorph F1 at 600 K: F1-1 69%, F1-12 26%, F1-5 4.0%. That is 1.8 effective orderings, and DFT moved 27% of the weight.
volume: 19.59 Å³/atom, spread 0.01 (19.59)
share that is metallic: 1.00
r²SCAN+rVV10 gap: 0.000 eV
density of states at the Fermi level: 0.721 per eV and atom, spread 0.007 (0.729)

Polymorph F1 at 750 K: F1-1 45%, F1-12 45%, F1-5 8.1%, F1-27 2.0%. That is 2.4 effective orderings, and DFT moved 31% of the weight.
volume: 19.58 Å³/atom, spread 0.01 (19.59)
share that is metallic: 1.00
r²SCAN+rVV10 gap: 0.000 eV
density of states at the Fermi level: 0.723 per eV and atom, spread 0.010 (0.733)

Polymorph F1 at 900 K: F1-12 55%, F1-1 29%, F1-5 11%, F1-27 4.5%. That is 2.5 effective orderings, and DFT moved 31% of the weight.
volume: 19.58 Å³/atom, spread 0.01 (19.58)
share that is metallic: 1.00
r²SCAN+rVV10 gap: 0.000 eV
density of states at the Fermi level: 0.725 per eV and atom, spread 0.013 (0.735)

Polymorph F1 at 1050 K: F1-12 60%, F1-1 20%, F1-5 13%, F1-27 7.5%. That is 2.4 effective orderings, and DFT moved 29% of the weight.
volume: 19.58 Å³/atom, spread 0.01 (19.58)
share that is metallic: 1.00
r²SCAN+rVV10 gap: 0.000 eV
density of states at the Fermi level: 0.727 per eV and atom, spread 0.014 (0.737)

Polymorph F1 at 1200 K: F1-12 61%, F1-1 15%, F1-5 14%, F1-27 11%. That is 2.4 effective orderings, and DFT moved 27% of the weight.
volume: 19.58 Å³/atom, spread 0.01 (19.58)
share that is metallic: 1.00
r²SCAN+rVV10 gap: 0.000 eV
density of states at the Fermi level: 0.728 per eV and atom, spread 0.016 (0.738)

Polymorph F1 at 1500 K: F1-12 59%, F1-27 18%, F1-5 15%, F1-1 8.7%. That is 2.5 effective orderings, and DFT moved 23% of the weight.
volume: 19.58 Å³/atom, spread 0.01 (19.58)
share that is metallic: 1.00
r²SCAN+rVV10 gap: 0.000 eV
density of states at the Fermi level: 0.732 per eV and atom, spread 0.018 (0.740)

Polymorph F1 at 1800 K: F1-12 54%, F1-27 26%, F1-5 14%, F1-1 5.8%. That is 2.6 effective orderings, and DFT moved 19% of the weight.
volume: 19.58 Å³/atom, spread 0.01 (19.58)
share that is metallic: 1.00
r²SCAN+rVV10 gap: 0.000 eV
density of states at the Fermi level: 0.735 per eV and atom, spread 0.019 (0.742)

Polymorph F2 at 100 K: F2-1 100%. That is 1.0 effective orderings, and the weights are the potential's.
volume: 19.03 Å³/atom
share that is metallic: 1.00
r²SCAN+rVV10 gap: 0.000 eV
density of states at the Fermi level: 0.895 per eV and atom

Polymorph F2 at 200 K: F2-1 100%. That is 1.0 effective orderings, and the weights are the potential's.
volume: 19.03 Å³/atom
share that is metallic: 1.00
r²SCAN+rVV10 gap: 0.000 eV
density of states at the Fermi level: 0.895 per eV and atom

Polymorph F2 at 300 K: F2-1 100%. That is 1.0 effective orderings, and the weights are the potential's.
volume: 19.03 Å³/atom
share that is metallic: 1.00
r²SCAN+rVV10 gap: 0.000 eV
density of states at the Fermi level: 0.895 per eV and atom, spread 0.001 (0.895)

Polymorph F2 at 450 K: F2-1 93%, F2-41 7.1%. That is 1.2 effective orderings, and the weights are the potential's.
volume: 19.03 Å³/atom, spread 0.00 (19.03)
share that is metallic: 1.00
r²SCAN+rVV10 gap: 0.000 eV
density of states at the Fermi level: 0.894 per eV and atom, spread 0.004 (0.894)

Polymorph F2 at 600 K: F2-1 49%, F2-41 40%, F2-183 10%. That is 2.4 effective orderings, and the weights are the potential's.
volume: 19.03 Å³/atom, spread 0.00 (19.03)
share that is metallic: 1.00
r²SCAN+rVV10 gap: 0.000 eV
density of states at the Fermi level: 0.892 per eV and atom, spread 0.015 (0.892)

Polymorph F2 at 750 K: F2-41 48%, F2-183 32%, F2-1 12%, F2-354 7.2%. That is 2.8 effective orderings, and the weights are the potential's.
volume: 19.02 Å³/atom, spread 0.01 (19.02)
share that is metallic: 1.00
r²SCAN+rVV10 gap: 0.000 eV
density of states at the Fermi level: 0.892 per eV and atom, spread 0.030 (0.892)

Polymorph F2 at 900 K: F2-183 40%, F2-41 32%, F2-354 20%, F2-492 4.5%, F2-1 2.6%. That is 3.2 effective orderings, and the weights are the potential's.
volume: 19.02 Å³/atom, spread 0.01 (19.02)
share that is metallic: 1.00
r²SCAN+rVV10 gap: 0.000 eV
density of states at the Fermi level: 0.889 per eV and atom, spread 0.044 (0.889)

Polymorph F2 at 1050 K: F2-183 34%, F2-354 32%, F2-41 18%, F2-492 15%. That is 3.6 effective orderings, and the weights are the potential's.
volume: 19.01 Å³/atom, spread 0.01 (19.01)
share that is metallic: 1.00
r²SCAN+rVV10 gap: 0.000 eV
density of states at the Fermi level: 0.887 per eV and atom, spread 0.054 (0.887)

Polymorph F2 at 1200 K: F2-354 34%, F2-492 33%, F2-183 24%, F2-41 9.0%. That is 3.5 effective orderings, and the weights are the potential's.
volume: 19.01 Å³/atom, spread 0.01 (19.01)
share that is metallic: 1.00
r²SCAN+rVV10 gap: 0.000 eV
density of states at the Fermi level: 0.894 per eV and atom, spread 0.060 (0.894)

Polymorph F2 at 1500 K: F2-492 69%, F2-354 21%, F2-183 7.9%, F2-41 1.9%. That is 1.9 effective orderings, and the weights are the potential's.
volume: 19.00 Å³/atom, spread 0.01 (19.00)
share that is metallic: 1.00
r²SCAN+rVV10 gap: 0.000 eV
density of states at the Fermi level: 0.922 per eV and atom, spread 0.056 (0.922)

Polymorph F2 at 1800 K: F2-492 90%, F2-354 8.1%, F2-183 2.0%. That is 1.2 effective orderings, and the weights are the potential's.
volume: 19.00 Å³/atom, spread 0.00 (19.00)
share that is metallic: 1.00
r²SCAN+rVV10 gap: 0.000 eV
density of states at the Fermi level: 0.943 per eV and atom, spread 0.038 (0.943)

The average density of states at the Fermi level of polymorph F1 at 300 K, as each ordering's share times its value:
F1-1: 0.9961 × 0.719 = 0.7161
F1-12: 0.0037 × 0.720 = 0.0026
The sum is 0.7187 over shares of 0.9998, which gives 0.719 per eV and atom.

The average density of states at the Fermi level of polymorph F1 at 900 K, as each ordering's share times its value:
F1-12: 0.5504 × 0.720 = 0.3961
F1-1: 0.2943 × 0.719 = 0.2116
F1-5: 0.1106 × 0.751 = 0.0831
F1-27: 0.0446 × 0.761 = 0.0340
The sum is 0.7247 over shares of 0.9999, which gives 0.725 per eV and atom.

The average density of states at the Fermi level of polymorph F2 at 300 K, as each ordering's share times its value:
F2-1: 0.9987 × 0.895 = 0.8940
F2-41: 0.0013 × 0.880 = 0.0011
The sum is 0.8952 over shares of 1.0000, which gives 0.895 per eV and atom.

The average density of states at the Fermi level of polymorph F2 at 900 K, as each ordering's share times its value:
F2-183: 0.4002 × 0.926 = 0.3707
F2-41: 0.3236 × 0.880 = 0.2848
F2-354: 0.2050 × 0.815 = 0.1671
F2-492: 0.0453 × 0.955 = 0.0432
F2-1: 0.0260 × 0.895 = 0.0232
The sum is 0.8890 over shares of 1.0000, which gives 0.889 per eV and atom.

The mean density of states of polymorph F3 at 300 K, per eV and atom, every 0.2 eV from -8 eV, with each ordering's valence top or Fermi level at 0:
0.08 0.10 0.10 0.15 0.17 0.02 0.00 0.01 0.04 0.05 0.05 0.07 0.08 0.08 0.21 0.25 0.30 0.28 0.25 0.36 0.57 0.67 0.89 0.88 0.83 0.59 0.69 0.73 0.68 0.70 0.97 1.11 1.09 1.35 1.61 1.35 1.17 1.21 1.18 1.17 0.83 0.68 0.61 0.70 0.64 0.73 0.88 0.90 0.97 1.07 0.89 0.72 0.66

The mean density of states of polymorph F3 at 900 K, per eV and atom, every 0.2 eV from -8 eV, with each ordering's valence top or Fermi level at 0:
0.08 0.10 0.10 0.15 0.17 0.02 0.00 0.01 0.04 0.05 0.05 0.07 0.08 0.08 0.21 0.25 0.30 0.28 0.25 0.36 0.57 0.67 0.89 0.88 0.83 0.59 0.69 0.73 0.68 0.70 0.97 1.11 1.09 1.35 1.61 1.35 1.17 1.21 1.18 1.17 0.83 0.68 0.61 0.70 0.64 0.73 0.88 0.90 0.97 1.07 0.89 0.72 0.66

The mean density of states of polymorph F1 at 300 K, per eV and atom, every 0.2 eV from -8 eV, with each ordering's valence top or Fermi level at 0:
0.11 0.13 0.10 0.08 0.11 0.14 0.04 0.00 0.03 0.12 0.11 0.10 0.18 0.08 0.15 0.19 0.31 0.43 0.55 0.62 0.71 0.94 0.92 0.82 0.65 0.49 0.45 0.42 0.89 1.23 1.21 1.24 1.30 1.40 1.30 1.08 0.98 0.99 0.96 0.71 0.76 0.65 0.74 0.79 0.89 0.91 0.98 0.99 1.03 1.12 0.96

The mean density of states of polymorph F1 at 900 K, per eV and atom, every 0.2 eV from -8 eV, with each ordering's valence top or Fermi level at 0:
0.09 0.10 0.11 0.16 0.15 0.08 0.02 0.00 0.02 0.11 0.10 0.11 0.15 0.14 0.18 0.19 0.28 0.40 0.55 0.64 0.70 0.97 0.95 0.77 0.61 0.52 0.45 0.43 0.86 1.26 1.25 1.25 1.30 1.33 1.27 1.13 1.01 0.93 0.90 0.77 0.74 0.66 0.73 0.81 0.90 0.93 0.97 1.02 1.04 1.07 0.96

The mean density of states of polymorph F2 at 300 K, per eV and atom, every 0.2 eV from -8 eV, with each ordering's valence top or Fermi level at 0:
0.03 0.08 0.08 0.07 0.01 0.05 0.14 0.06 0.09 0.13 0.12 0.11 0.09 0.10 0.14 0.20 0.17 0.20 0.31 0.39 0.54 0.56 0.57 0.77 0.88 0.97 0.98 0.97 0.85 0.67 0.74 1.11 1.31 1.42 1.27 1.28 1.28 1.24 1.04 1.00 0.91 0.75 0.60 0.59 0.62 0.58 0.58 0.73 0.70 0.75 0.83 0.90 0.99

The mean density of states of polymorph F2 at 900 K, per eV and atom, every 0.2 eV from -8 eV, with each ordering's valence top or Fermi level at 0:
0.03 0.08 0.09 0.08 0.06 0.07 0.08 0.08 0.07 0.08 0.10 0.10 0.10 0.13 0.16 0.18 0.19 0.24 0.29 0.36 0.52 0.58 0.60 0.75 0.86 0.96 0.99 0.95 0.83 0.71 0.75 1.09 1.33 1.38 1.34 1.27 1.23 1.22 1.12 1.00 0.89 0.77 0.69 0.66 0.61 0.54 0.58 0.64 0.68 0.75 0.82 0.90 0.98

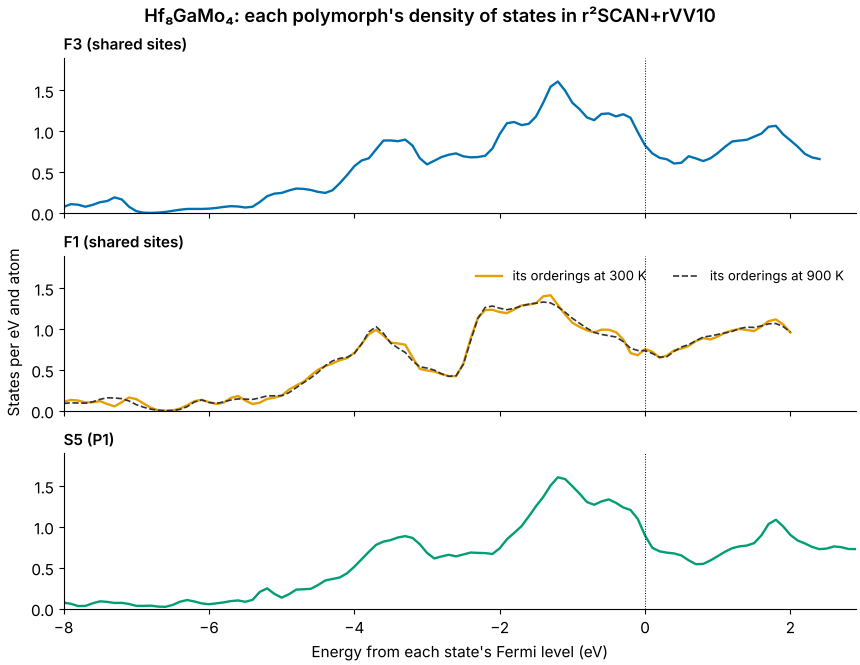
The density of states of F3, F1 and S5, the lowest 3 polymorphs in the potential at 300 K that have DFT. F1 is averaged over its own static orderings, as weighted at 300 and 900 K. Each state's Fermi level is put at 0, and each is smeared by 0.1 eV.

A check of the unfinished relaxations behind the free energies shifted by VASP (r2SCAN+rVV10), at 300 K, printed by the script:
 polymorph     used  without them (meV/atom above the products)
        F3    +45.3         +45.3
        S5    +47.1         +47.1
        F1    +52.3         +52.3
        F2    +55.0         +59.6
Left out of polymorph F2, with each one's largest force in eV/Å: F2-1 (0.12), F2-183 (0.14), F2-354 (0.11), F2-41 (0.08).
An ensemble's shift is a weighted mean over its orderings, and the other outputs include those whose relaxation stopped early. The second column gives their weight to the finished ones. Finishing a relaxation can only lower its energy, so a fall suggests that the used value is too high, and a rise shows only the scatter between orderings and k-meshes. The verdict on splitting is the same.
